# The search for the structures of SbWS4F

The nominal charges in SbWS4F are Sb +3, W +6, S -2 and F -1. A search relaxed 46400 starts, in cells of up to 63 atoms, and found 4821 distinct states, numbered from the lowest. These energies come from a learned interatomic potential, not from DFT, and are for static structures at zero pressure. They are in meV per atom above the lowest state. A structure is given by its space group, its conventional cell in Å and degrees, and one atom of each site, with its Wyckoff position and fractional coordinates. Wave vectors and meshes refer to the primitive cell that was calculated, which isn't always the one printed. An atom's neighbours are those within 1.2 times the distance of its nearest, with each distance scaled by the two atoms' covalent radii, and any within the sum of those radii.

## The course of the search

Of the states, 49 lie within 5 meV/atom of the lowest, 169 within 10, 740 within 25, 1233 within 50 and 1323 within 100. After the first search, 3 more lineages each began from starts of their own, and then all were merged. Before the merger the first search ended at +127.5 meV/atom, and the others at +107.9, +139.0 and +10.1. No start reached the lowest state directly: it came from changing or reordering another, so a lower state may well exist. Within 50 meV/atom of it, starts reached 1233 states, 924 of them only once and 70 twice. By the Chao1 estimate about 6006 more in that range were missed.

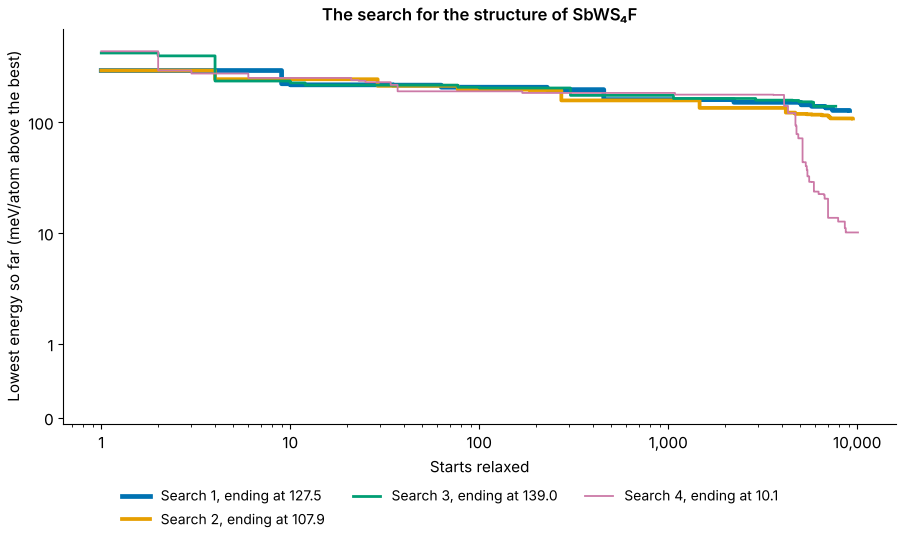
The lowest energy against the number of starts in 4 independent searches, which ended at 127.5, 107.9, 139.0 and 10.1 meV/atom above the lowest state. They were then merged, and 9,900 more starts, not shown, lowered it by 10.1 meV/atom. The energy axis is linear up to 1 meV/atom and logarithmic above.

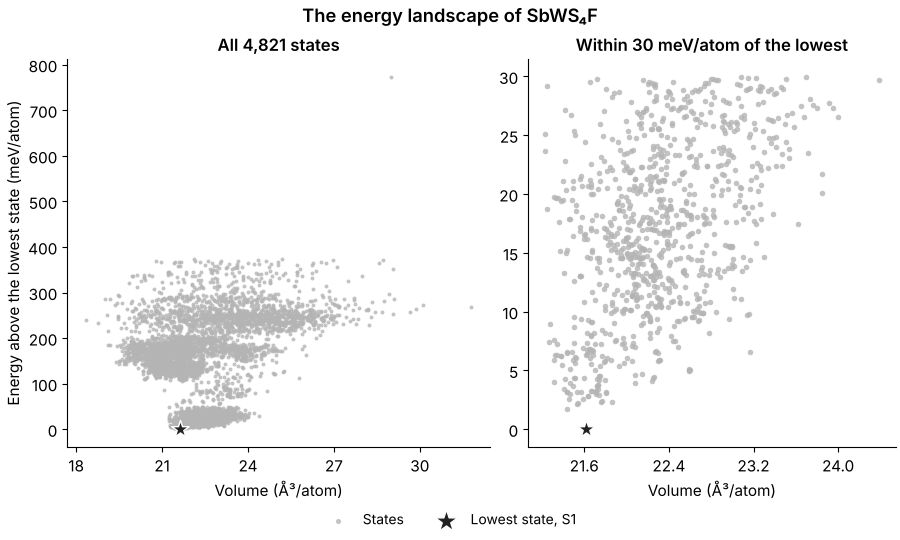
The energy and volume of the 4,821 states that the search relaxed fully, of which 900 lie within 30 meV/atom of the lowest. The lowest, S1, has space group P1 and 21.61 Å³/atom. Only the lower starts were followed to the end, so high states are under-counted.

## The low-lying structures

S1, with 42 atoms in the cell that was calculated:
P1; a 5.437, b 9.395, c 18.142, α 97.6, β 98.6, γ 90.0
Sb 0.592 0.233 0.476
Sb 0.104 0.543 0.630
Sb 0.487 0.616 0.393
Sb 0.932 0.347 0.290
Sb 0.653 0.813 0.733
Sb 0.126 0.926 0.546
W 0.876 0.079 0.011
W 0.377 0.579 0.011
W 0.877 0.745 0.010
W 0.378 0.246 0.012
W 0.878 0.413 0.012
W 0.378 0.912 0.011
S 0.672 0.781 0.319
S 0.880 0.481 0.411
S 0.102 0.299 0.761
S 0.375 0.080 0.284
S 0.313 0.468 0.273
S 0.050 0.691 0.750
S 0.353 0.860 0.262
S 0.778 0.009 0.664
S 0.087 0.934 0.099
S 0.588 0.101 0.100
S 0.500 0.057 0.923
S 0.000 0.224 0.924
S 0.089 0.604 0.100
S 0.499 0.722 0.922
S 0.363 0.378 0.703
S 0.125 0.151 0.358
S 0.479 0.679 0.612
S 0.103 0.079 0.739
S 0.590 0.768 0.099
S 0.088 0.268 0.101
S 0.000 0.890 0.922
S 0.503 0.390 0.924
S 0.588 0.436 0.101
S 0.000 0.555 0.923
F 0.381 0.138 0.533
F 0.405 0.405 0.499
F 0.810 0.288 0.569
F 0.251 0.871 0.453
F 0.916 0.755 0.524
F 0.858 0.021 0.489
Sb has 3 S/F at 1.92–2.51 Å (uncounted ones from 2.48); W has 6 S at 2.39–2.40 Å; S–S contacts of 2.05–2.10 Å.
Volume 21.61 Å³/atom. Energy 0.0 meV/atom.
By those neighbours, the Sb polyhedra share corners with one another and form isolated groups and chains; the W polyhedra share edges with one another and form sheets. All the bonds between cations and anions together form isolated groups, chains and sheets.

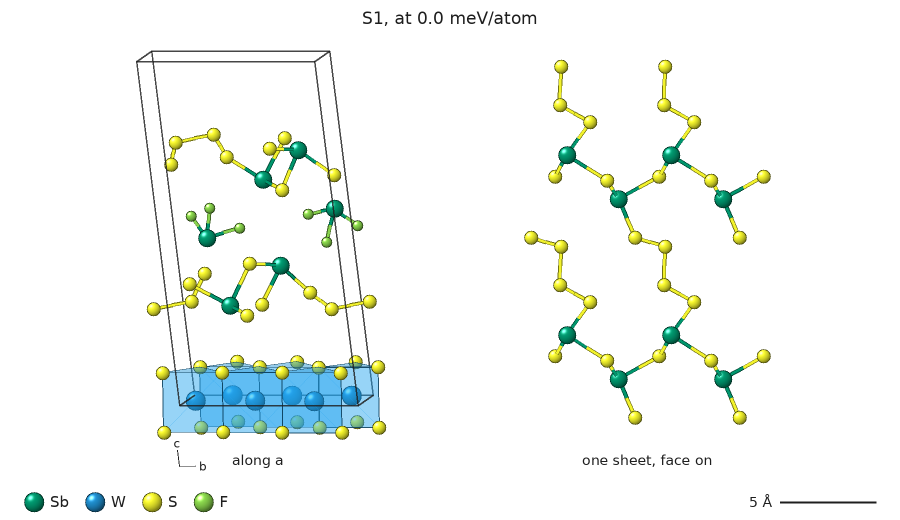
S1, at 0.0 meV/atom, seen along a (left) and as one sheet, face on (right), with its conventional cell outlined. Polyhedra are drawn round W.

S2, with 42 atoms in the cell that was calculated:
P1; a 5.489, b 9.373, c 17.749, α 84.5, β 82.2, γ 89.8
Sb 0.912 0.844 0.541
Sb 0.525 0.138 0.376
Sb 0.830 0.308 0.617
Sb 0.300 0.067 0.720
Sb 0.055 0.379 0.273
Sb 0.443 0.602 0.453
W 0.096 0.136 0.997
W 0.596 0.636 0.997
W 0.097 0.801 0.997
W 0.596 0.302 0.997
W 0.094 0.469 0.998
W 0.595 0.969 0.997
S 0.713 0.646 0.725
S 0.400 0.235 0.609
S 0.620 0.018 0.256
S 0.338 0.689 0.719
S 0.857 0.106 0.715
S 0.498 0.341 0.278
S 0.735 0.428 0.738
S 0.999 0.583 0.355
S 0.967 0.984 0.907
S 0.468 0.153 0.907
S 0.388 0.120 0.087
S 0.889 0.285 0.087
S 0.967 0.651 0.907
S 0.389 0.787 0.087
S 0.016 0.758 0.274
S 0.356 0.864 0.638
S 0.955 0.212 0.384
S 0.640 0.800 0.269
S 0.469 0.818 0.907
S 0.968 0.319 0.907
S 0.891 0.953 0.086
S 0.389 0.453 0.087
S 0.466 0.485 0.908
S 0.888 0.620 0.087
F 0.189 0.856 0.461
F 0.918 0.050 0.536
F 0.707 0.861 0.459
F 0.166 0.591 0.533
F 0.435 0.397 0.457
F 0.648 0.584 0.534
Sb has 3 S/F at 1.92–2.51 Å; W has 6 S at 2.39–2.41 Å; S–S contacts of 2.04–2.11 Å.
Volume 21.44 Å³/atom. Energy +1.7 meV/atom.
By those neighbours, the Sb polyhedra share corners with one another and form isolated groups and chains; the W polyhedra share edges with one another and form sheets. All the bonds between cations and anions together form isolated groups, chains and sheets.

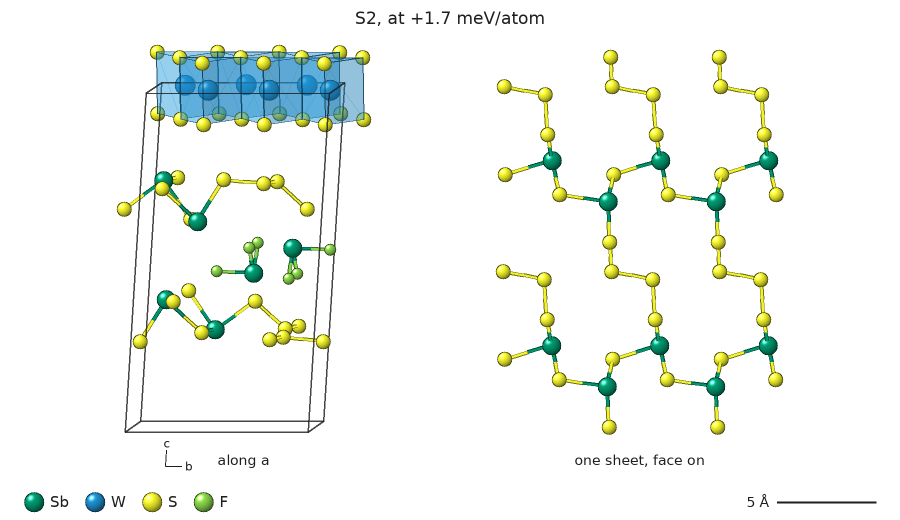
S2, at +1.7 meV/atom, seen along a (left) and as one sheet, face on (right), with its conventional cell outlined. Polyhedra are drawn round W.

S3, with 42 atoms in the cell that was calculated:
P1; a 5.466, b 9.401, c 17.668, α 89.0, β 85.0, γ 89.8
Sb 0.022 0.310 0.527
Sb 0.509 0.572 0.374
Sb 0.950 0.719 0.605
Sb 0.413 0.475 0.712
Sb 0.183 0.809 0.261
Sb 0.567 0.002 0.446
W 0.111 0.970 0.992
W 0.611 0.471 0.992
W 0.110 0.637 0.992
W 0.612 0.137 0.992
W 0.111 0.304 0.992
W 0.611 0.804 0.991
S 0.583 0.258 0.644
S 0.332 0.573 0.588
S 0.572 0.441 0.253
S 0.825 0.981 0.737
S 0.798 0.599 0.726
S 0.617 0.776 0.286
S 0.145 0.899 0.681
S 0.112 0.023 0.340
S 0.970 0.807 0.902
S 0.468 0.974 0.902
S 0.420 0.968 0.081
S 0.918 0.134 0.082
S 0.970 0.473 0.903
S 0.419 0.635 0.081
S 0.196 0.176 0.257
S 0.835 0.197 0.722
S 0.073 0.645 0.365
S 0.565 0.226 0.273
S 0.468 0.640 0.903
S 0.971 0.141 0.903
S 0.916 0.801 0.081
S 0.420 0.301 0.081
S 0.469 0.307 0.903
S 0.919 0.468 0.082
F 0.233 0.358 0.437
F 0.849 0.487 0.514
F 0.800 0.231 0.459
F 0.311 0.100 0.507
F 0.403 0.827 0.477
F 0.750 0.980 0.534
Sb has 3 S/F at 1.92–2.51 Å (uncounted ones from 2.53); W has 6 S at 2.39–2.41 Å; S–S contacts of 2.04–2.11 Å.
Volume 21.53 Å³/atom. Energy +2.2 meV/atom.
By those neighbours, the Sb polyhedra share corners and edges with one another and form isolated groups and chains; the W polyhedra share edges with one another and form sheets. All the bonds between cations and anions together form isolated groups, chains and sheets.

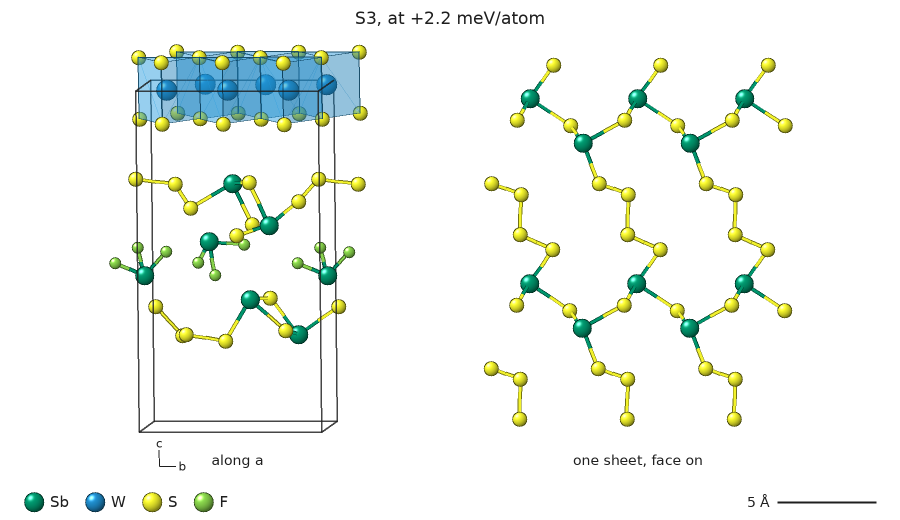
S3, at +2.2 meV/atom, seen along a (left) and as one sheet, face on (right), with its conventional cell outlined. Polyhedra are drawn round W.

S4, with 42 atoms in the cell that was calculated:
P1; a 5.466, b 9.401, c 17.897, α 99.1, β 94.9, γ 90.2
Sb 0.043 0.749 0.466
Sb 0.529 0.539 0.619
Sb 0.972 0.314 0.388
Sb 0.435 0.523 0.282
Sb 0.203 0.340 0.733
Sb 0.588 0.084 0.548
W 0.128 0.935 0.002
W 0.628 0.435 0.002
W 0.128 0.268 0.001
W 0.629 0.768 0.002
W 0.128 0.601 0.001
W 0.629 0.101 0.002
S 0.605 0.762 0.350
S 0.353 0.466 0.406
S 0.591 0.710 0.740
S 0.846 0.009 0.257
S 0.819 0.394 0.268
S 0.637 0.364 0.707
S 0.166 0.109 0.312
S 0.132 0.099 0.654
S 0.987 0.129 0.091
S 0.486 0.961 0.091
S 0.437 0.908 0.913
S 0.937 0.741 0.912
S 0.987 0.462 0.091
S 0.437 0.241 0.913
S 0.215 0.974 0.736
S 0.857 0.797 0.271
S 0.093 0.468 0.629
S 0.583 0.919 0.721
S 0.485 0.295 0.091
S 0.988 0.794 0.090
S 0.935 0.074 0.912
S 0.437 0.574 0.912
S 0.486 0.629 0.091
S 0.934 0.408 0.912
F 0.255 0.732 0.557
F 0.871 0.577 0.480
F 0.821 0.851 0.535
F 0.333 0.966 0.486
F 0.425 0.250 0.517
F 0.773 0.078 0.460
Sb has 3 S/F at 1.92–2.51 Å (uncounted ones from 2.53); W has 6 S at 2.39–2.41 Å; S–S contacts of 2.04–2.11 Å.
Volume 21.54 Å³/atom. Energy +2.2 meV/atom.
By those neighbours, the Sb polyhedra share corners and edges with one another and form isolated groups and chains; the W polyhedra share edges with one another and form sheets. All the bonds between cations and anions together form isolated groups, chains and sheets.

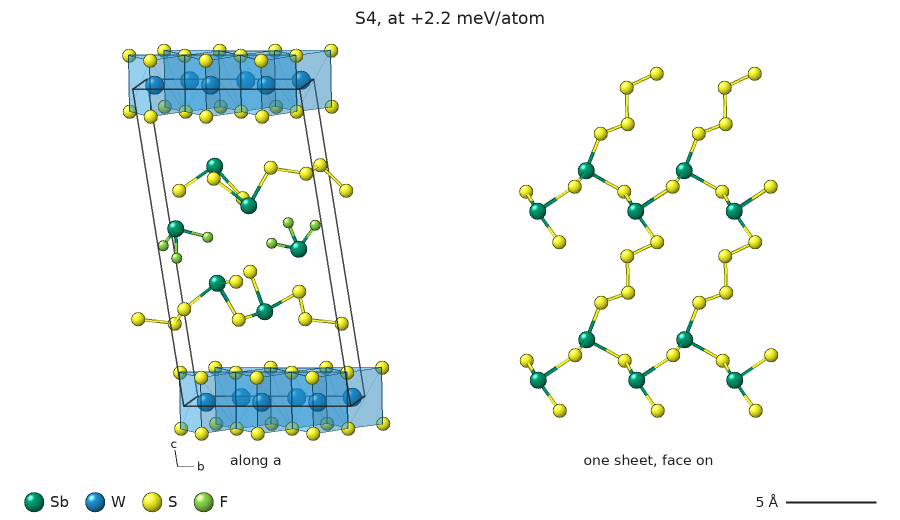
S4, at +2.2 meV/atom, seen along a (left) and as one sheet, face on (right), with its conventional cell outlined. Polyhedra are drawn round W.

S5, with 42 atoms in the cell that was calculated:
P1; a 5.452, b 9.386, c 18.241, α 96.2, β 98.1, γ 90.3
Sb 0.658 0.249 0.468
Sb 0.091 0.561 0.637
Sb 0.416 0.634 0.387
Sb 0.000 0.420 0.266
Sb 0.639 0.831 0.735
Sb 0.120 0.946 0.550
W 0.854 0.077 0.012
W 0.355 0.578 0.012
W 0.855 0.744 0.012
W 0.355 0.244 0.011
W 0.855 0.411 0.012
W 0.354 0.911 0.012
S 0.911 0.162 0.273
S 0.995 0.532 0.394
S 0.086 0.312 0.764
S 0.423 0.970 0.304
S 0.452 0.412 0.301
S 0.031 0.707 0.754
S 0.284 0.764 0.275
S 0.773 0.026 0.665
S 0.064 0.929 0.100
S 0.562 0.096 0.100
S 0.480 0.059 0.924
S 0.978 0.225 0.925
S 0.064 0.596 0.099
S 0.480 0.726 0.924
S 0.355 0.399 0.711
S 0.162 0.088 0.354
S 0.462 0.700 0.617
S 0.090 0.093 0.741
S 0.564 0.763 0.100
S 0.065 0.263 0.099
S 0.979 0.893 0.924
S 0.482 0.393 0.924
S 0.562 0.430 0.099
S 0.979 0.558 0.924
F 0.424 0.157 0.518
F 0.515 0.429 0.499
F 0.888 0.275 0.559
F 0.256 0.864 0.464
F 0.926 0.772 0.543
F 0.849 0.013 0.482
Sb has 3 S/F at 1.92–2.51 Å (uncounted ones from 2.47); W has 6 S at 2.39–2.41 Å; S–S contacts of 2.05–2.10 Å.
Volume 21.86 Å³/atom. Energy +2.3 meV/atom.
By those neighbours, the Sb polyhedra share corners and edges with one another and form isolated groups and chains; the W polyhedra share edges with one another and form sheets. All the bonds between cations and anions together form isolated groups, chains and sheets.

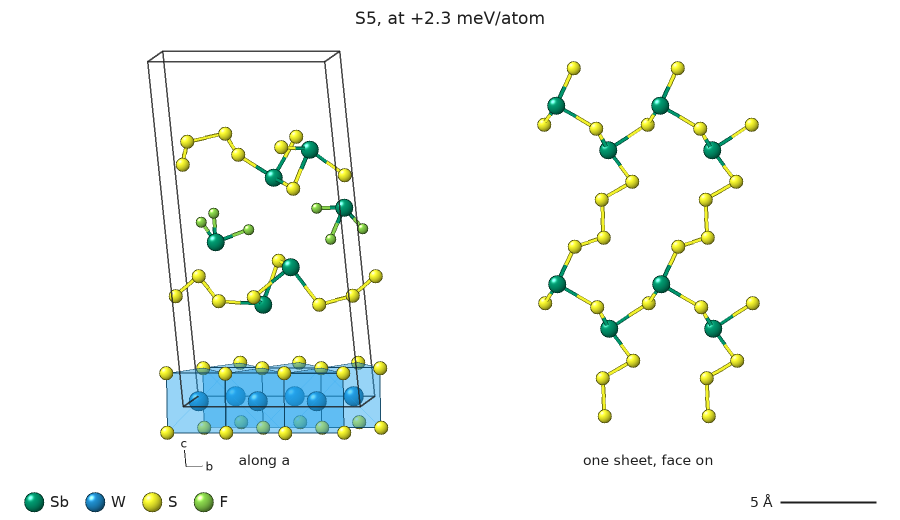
S5, at +2.3 meV/atom, seen along a (left) and as one sheet, face on (right), with its conventional cell outlined. Polyhedra are drawn round W.

S6, with 42 atoms in the cell that was calculated:
P1; a 5.474, b 9.384, c 18.033, α 96.1, β 97.0, γ 90.6
Sb 0.446 0.056 0.537
Sb 0.807 0.280 0.369
Sb 0.685 0.568 0.614
Sb 0.181 0.400 0.728
Sb 0.288 0.474 0.265
Sb 0.932 0.790 0.439
W 0.099 0.976 0.991
W 0.600 0.476 0.993
W 0.100 0.643 0.993
W 0.601 0.142 0.991
W 0.101 0.309 0.992
W 0.600 0.809 0.992
S 0.302 0.145 0.702
S 0.033 0.412 0.596
S 0.718 0.120 0.248
S 0.877 0.909 0.734
S 0.602 0.491 0.734
S 0.844 0.450 0.276
S 0.025 0.725 0.685
S 0.358 0.712 0.342
S 0.897 0.789 0.903
S 0.397 0.957 0.903
S 0.470 0.661 0.081
S 0.968 0.829 0.080
S 0.898 0.458 0.905
S 0.470 0.326 0.080
S 0.330 0.854 0.262
S 0.943 0.066 0.668
S 0.381 0.360 0.378
S 0.703 0.905 0.257
S 0.396 0.624 0.904
S 0.897 0.125 0.903
S 0.969 0.494 0.081
S 0.467 0.994 0.079
S 0.397 0.292 0.904
S 0.969 0.160 0.080
F 0.557 0.029 0.438
F 0.493 0.258 0.535
F 0.112 0.066 0.487
F 0.760 0.826 0.526
F 0.905 0.590 0.452
F 0.237 0.800 0.507
Sb has 3 S/F at 1.92–2.50 Å; W has 6 S at 2.39–2.41 Å; S–S contacts of 2.04–2.10 Å.
Volume 21.76 Å³/atom. Energy +2.4 meV/atom.
By those neighbours, the Sb polyhedra share corners with one another and form isolated groups and chains; the W polyhedra share edges with one another and form sheets. All the bonds between cations and anions together form isolated groups, chains and sheets.

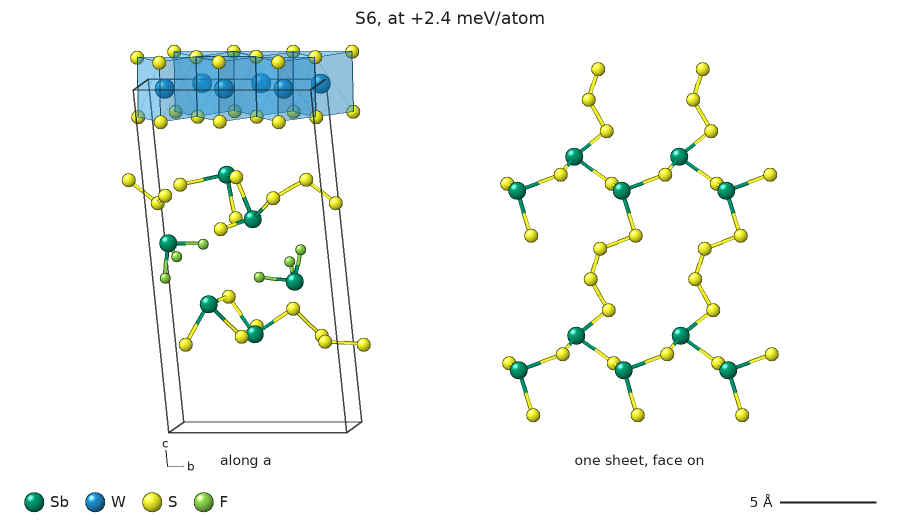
S6, at +2.4 meV/atom, seen along a (left) and as one sheet, face on (right), with its conventional cell outlined. Polyhedra are drawn round W.

S7, with 42 atoms in the cell that was calculated:
P1; a 5.475, b 9.385, c 17.978, α 86.0, β 82.8, γ 89.4
Sb 0.442 0.762 0.463
Sb 0.805 0.480 0.630
Sb 0.681 0.275 0.385
Sb 0.176 0.482 0.272
Sb 0.286 0.251 0.734
Sb 0.928 0.996 0.560
W 0.100 0.990 0.008
W 0.600 0.490 0.007
W 0.100 0.324 0.007
W 0.600 0.824 0.008
W 0.099 0.657 0.008
W 0.599 0.157 0.008
S 0.297 0.729 0.297
S 0.028 0.426 0.404
S 0.717 0.599 0.751
S 0.871 0.974 0.266
S 0.598 0.394 0.266
S 0.842 0.278 0.723
S 0.020 0.142 0.315
S 0.357 0.039 0.657
S 0.896 0.147 0.096
S 0.396 0.980 0.097
S 0.468 0.002 0.920
S 0.967 0.836 0.920
S 0.897 0.479 0.095
S 0.469 0.336 0.919
S 0.331 0.870 0.738
S 0.939 0.796 0.332
S 0.379 0.404 0.621
S 0.703 0.817 0.742
S 0.395 0.313 0.096
S 0.896 0.812 0.097
S 0.968 0.168 0.919
S 0.467 0.670 0.920
S 0.397 0.645 0.096
S 0.969 0.503 0.919
F 0.554 0.755 0.561
F 0.488 0.559 0.465
F 0.108 0.735 0.513
F 0.756 0.989 0.474
F 0.902 0.199 0.547
F 0.233 0.007 0.493
Sb has 3 S/F at 1.92–2.50 Å; W has 6 S at 2.39–2.41 Å; S–S contacts of 2.04–2.10 Å.
Volume 21.77 Å³/atom. Energy +2.4 meV/atom.
By those neighbours, the Sb polyhedra share corners with one another and form isolated groups and chains; the W polyhedra share edges with one another and form sheets. All the bonds between cations and anions together form isolated groups, chains and sheets.

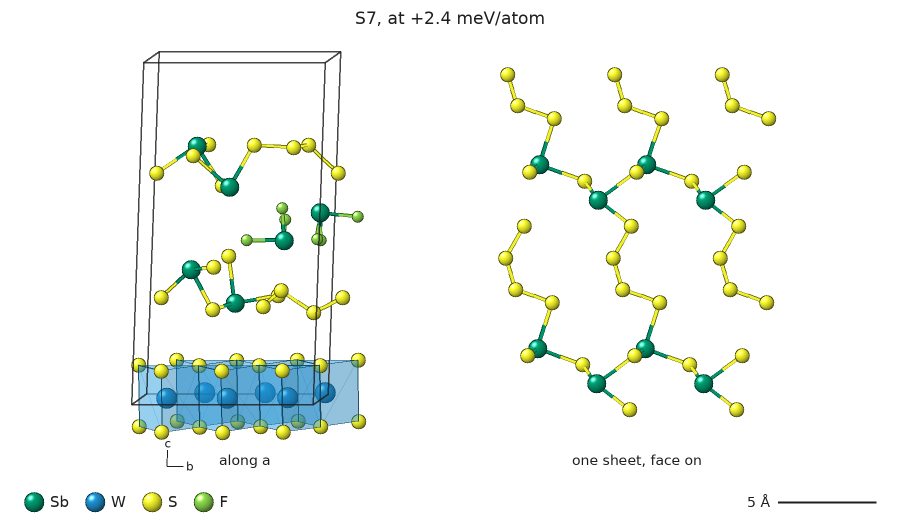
S7, at +2.4 meV/atom, seen along a (left) and as one sheet, face on (right), with its conventional cell outlined. Polyhedra are drawn round W.

S8, with 42 atoms in the cell that was calculated:
P1; a 5.486, b 9.384, c 18.043, α 101.0, β 98.6, γ 90.1
Sb 0.021 0.790 0.536
Sb 0.482 0.466 0.371
Sb 0.141 0.343 0.609
Sb 0.567 0.612 0.719
Sb 0.915 0.204 0.267
Sb 0.484 0.021 0.449
W 0.864 0.894 0.992
W 0.364 0.394 0.992
W 0.865 0.228 0.992
W 0.365 0.728 0.992
W 0.865 0.561 0.991
W 0.365 0.061 0.992
S 0.208 0.030 0.717
S 0.581 0.418 0.612
S 0.462 0.563 0.251
S 0.583 0.983 0.717
S 0.116 0.567 0.704
S 0.365 0.243 0.275
S 0.203 0.250 0.730
S 0.937 0.017 0.349
S 0.988 0.028 0.902
S 0.487 0.862 0.902
S 0.576 0.927 0.082
S 0.077 0.760 0.081
S 0.987 0.361 0.902
S 0.576 0.261 0.082
S 0.875 0.826 0.270
S 0.565 0.795 0.635
S 0.920 0.393 0.377
S 0.495 0.784 0.266
S 0.489 0.195 0.902
S 0.989 0.695 0.902
S 0.077 0.093 0.081
S 0.577 0.594 0.081
S 0.488 0.528 0.902
S 0.075 0.427 0.082
F 0.733 0.752 0.457
F 0.049 0.584 0.526
F 0.213 0.780 0.454
F 0.305 0.052 0.536
F 0.481 0.228 0.457
F 0.781 0.041 0.524
Sb has 3 S/F at 1.92–2.51 Å; W has 6 S at 2.40–2.41 Å; S–S contacts of 2.04–2.11 Å.
Volume 21.46 Å³/atom. Energy +2.5 meV/atom.
By those neighbours, the Sb polyhedra share corners and edges with one another and form isolated groups and chains; the W polyhedra share edges with one another and form sheets. All the bonds between cations and anions together form isolated groups, chains and sheets.

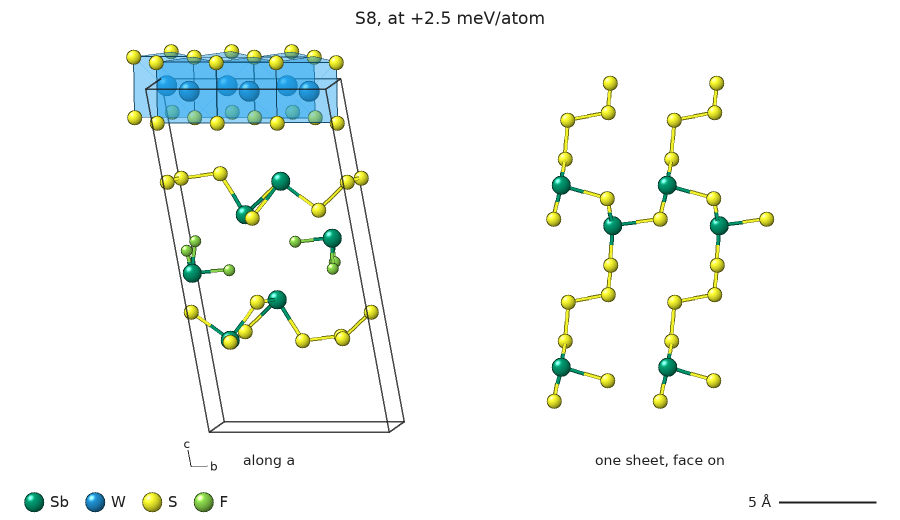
S8, at +2.5 meV/atom, seen along a (left) and as one sheet, face on (right), with its conventional cell outlined. Polyhedra are drawn round W.

S9, with 42 atoms in the cell that was calculated:
P1; a 5.467, b 9.399, c 17.787, α 95.3, β 94.9, γ 90.5
Sb 0.438 0.076 0.541
Sb 0.776 0.295 0.371
Sb 0.670 0.598 0.610
Sb 0.151 0.428 0.724
Sb 0.312 0.495 0.275
Sb 0.941 0.822 0.431
W 0.535 0.823 0.992
W 0.037 0.324 0.993
W 0.537 0.490 0.993
W 0.036 0.990 0.991
W 0.537 0.156 0.992
W 0.036 0.657 0.992
S 0.267 0.170 0.702
S 0.025 0.445 0.591
S 0.233 0.071 0.285
S 0.843 0.933 0.734
S 0.575 0.513 0.731
S 0.870 0.441 0.268
S 0.999 0.753 0.682
S 0.400 0.422 0.400
S 0.343 0.640 0.903
S 0.843 0.806 0.903
S 0.893 0.840 0.081
S 0.393 0.005 0.080
S 0.344 0.308 0.903
S 0.895 0.506 0.082
S 0.361 0.746 0.340
S 0.911 0.094 0.669
S 0.558 0.160 0.256
S 0.225 0.861 0.248
S 0.845 0.474 0.904
S 0.344 0.974 0.902
S 0.395 0.672 0.081
S 0.894 0.171 0.081
S 0.844 0.142 0.903
S 0.395 0.338 0.081
F 0.560 0.063 0.441
F 0.498 0.278 0.544
F 0.112 0.098 0.492
F 0.752 0.844 0.518
F 0.914 0.622 0.438
F 0.228 0.829 0.502
Sb has 3 S/F at 1.91–2.53 Å (uncounted ones from 2.59); W has 6 S at 2.39–2.41 Å; S–S contacts of 2.02–2.12 Å.
Volume 21.59 Å³/atom. Energy +2.6 meV/atom.
By those neighbours, the Sb polyhedra share corners with one another and form isolated groups and chains; the W polyhedra share edges with one another and form sheets. All the bonds between cations and anions together form isolated groups, chains and sheets.

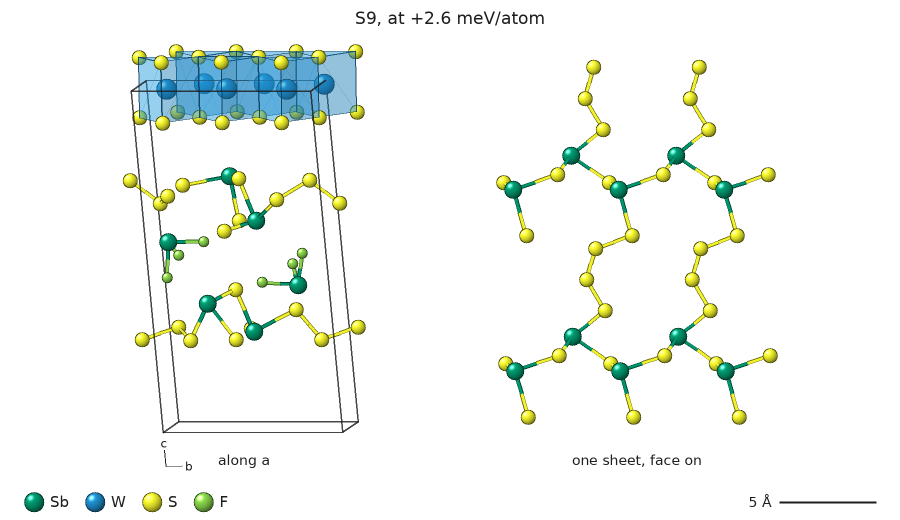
S9, at +2.6 meV/atom, seen along a (left) and as one sheet, face on (right), with its conventional cell outlined. Polyhedra are drawn round W.

S10, with 42 atoms in the cell that was calculated:
P1; a 5.474, b 9.399, c 17.774, α 91.7, β 96.2, γ 90.4
Sb 0.051 0.685 0.516
Sb 0.532 0.415 0.369
Sb 0.015 0.273 0.605
Sb 0.606 0.496 0.717
Sb 0.850 0.177 0.256
Sb 0.476 0.983 0.439
W 0.905 0.004 0.986
W 0.405 0.504 0.987
W 0.906 0.338 0.987
W 0.405 0.837 0.986
W 0.906 0.671 0.987
W 0.406 0.171 0.986
S 0.444 0.736 0.685
S 0.688 0.451 0.585
S 0.465 0.539 0.248
S 0.874 0.990 0.736
S 0.201 0.388 0.723
S 0.966 0.338 0.362
S 0.708 0.156 0.677
S 0.928 0.961 0.332
S 0.042 0.167 0.898
S 0.541 0.999 0.897
S 0.603 0.009 0.075
S 0.104 0.843 0.076
S 0.042 0.500 0.898
S 0.604 0.342 0.076
S 0.833 0.809 0.248
S 0.797 0.811 0.671
S 0.418 0.207 0.283
S 0.469 0.755 0.264
S 0.543 0.333 0.898
S 0.041 0.832 0.898
S 0.105 0.176 0.075
S 0.604 0.676 0.075
S 0.542 0.665 0.898
S 0.103 0.510 0.076
F 0.826 0.641 0.428
F 0.173 0.493 0.511
F 0.293 0.733 0.448
F 0.744 0.898 0.500
F 0.607 0.167 0.475
F 0.279 0.984 0.522
Sb has 3 S/F at 1.92–2.51 Å (uncounted ones from 2.56); W has 6 S at 2.39–2.41 Å; S–S contacts of 2.04–2.10 Å.
Volume 21.64 Å³/atom. Energy +2.8 meV/atom.
By those neighbours, the Sb polyhedra share corners and edges with one another and form isolated groups and chains; the W polyhedra share edges with one another and form sheets. All the bonds between cations and anions together form isolated groups, chains and sheets.

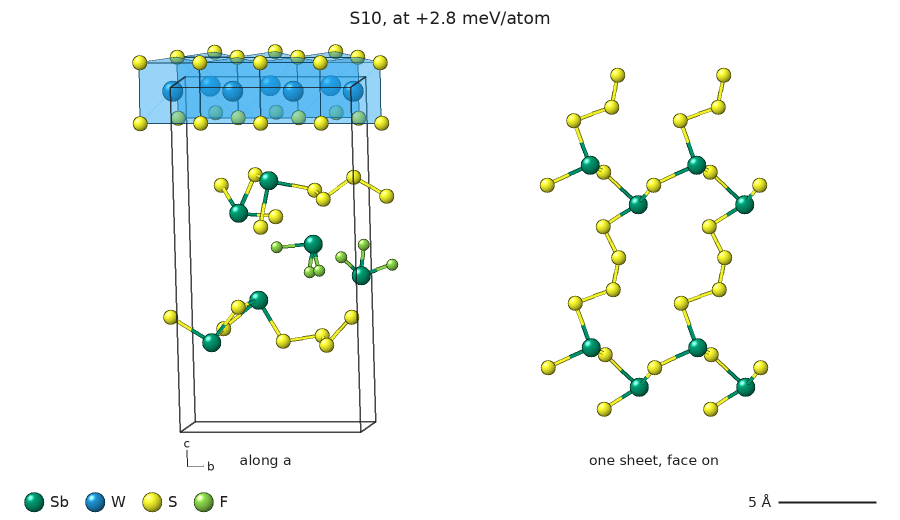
S10, at +2.8 meV/atom, seen along a (left) and as one sheet, face on (right), with its conventional cell outlined. Polyhedra are drawn round W.

S11, with 42 atoms in the cell that was calculated:
P1; a 5.474, b 9.400, c 17.956, α 81.6, β 83.9, γ 89.6
Sb 0.035 0.235 0.473
Sb 0.515 0.455 0.620
Sb 0.003 0.674 0.384
Sb 0.593 0.488 0.272
Sb 0.834 0.656 0.733
Sb 0.459 0.910 0.550
W 0.890 0.068 0.003
W 0.392 0.569 0.002
W 0.892 0.735 0.002
W 0.390 0.235 0.002
W 0.891 0.402 0.002
W 0.391 0.902 0.002
S 0.432 0.237 0.304
S 0.675 0.490 0.404
S 0.448 0.290 0.741
S 0.861 0.001 0.252
S 0.188 0.598 0.266
S 0.402 0.634 0.706
S 0.695 0.815 0.312
S 0.912 0.897 0.656
S 0.027 0.876 0.091
S 0.526 0.044 0.092
S 0.589 0.093 0.914
S 0.088 0.259 0.913
S 0.028 0.544 0.091
S 0.588 0.760 0.913
S 0.816 0.020 0.741
S 0.786 0.158 0.318
S 0.950 0.529 0.627
S 0.452 0.080 0.725
S 0.529 0.711 0.091
S 0.027 0.211 0.091
S 0.089 0.927 0.913
S 0.589 0.426 0.913
S 0.528 0.377 0.091
S 0.091 0.593 0.913
F 0.809 0.250 0.561
F 0.160 0.423 0.478
F 0.275 0.162 0.542
F 0.726 0.017 0.489
F 0.593 0.739 0.513
F 0.263 0.937 0.466
Sb has 3 S/F at 1.92–2.51 Å (uncounted ones from 2.56); W has 6 S at 2.39–2.41 Å; S–S contacts of 2.04–2.10 Å.
Volume 21.64 Å³/atom. Energy +2.8 meV/atom.
By those neighbours, the Sb polyhedra share corners and edges with one another and form isolated groups and chains; the W polyhedra share edges with one another and form sheets. All the bonds between cations and anions together form isolated groups, chains and sheets.

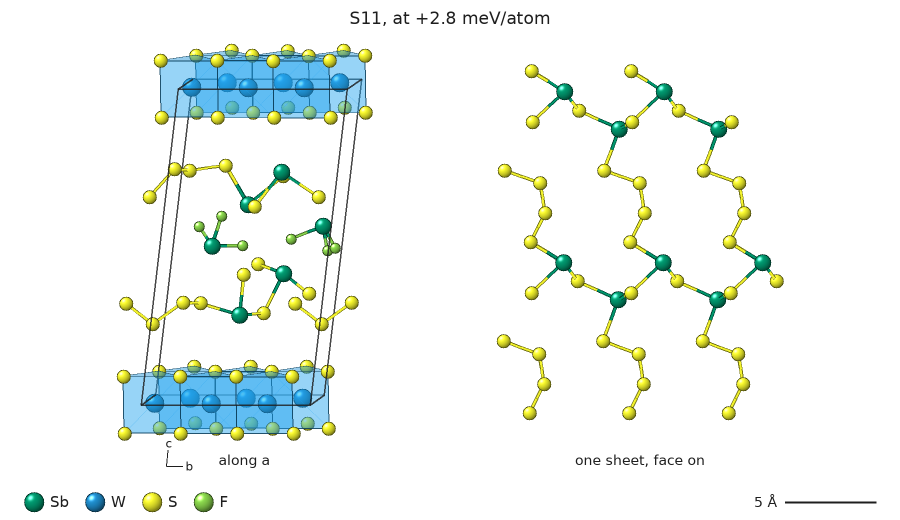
S11, at +2.8 meV/atom, seen along a (left) and as one sheet, face on (right), with its conventional cell outlined. Polyhedra are drawn round W.

S12, with 42 atoms in the cell that was calculated:
P1; a 5.473, b 9.393, c 18.005, α 95.3, β 97.7, γ 90.5
Sb 0.441 0.194 0.533
Sb 0.797 0.433 0.375
Sb 0.675 0.701 0.615
Sb 0.176 0.527 0.729
Sb 0.383 0.637 0.263
Sb 0.930 0.921 0.441
W 0.099 0.094 0.992
W 0.599 0.595 0.994
W 0.099 0.761 0.994
W 0.600 0.261 0.993
W 0.100 0.428 0.994
W 0.599 0.928 0.993
S 0.300 0.273 0.702
S 0.018 0.541 0.597
S 0.748 0.281 0.253
S 0.878 0.037 0.735
S 0.595 0.622 0.735
S 0.837 0.613 0.286
S 0.020 0.854 0.685
S 0.377 0.871 0.340
S 0.893 0.910 0.905
S 0.393 0.078 0.904
S 0.470 0.110 0.081
S 0.972 0.276 0.082
S 0.893 0.578 0.906
S 0.472 0.777 0.082
S 0.378 0.007 0.256
S 0.939 0.196 0.669
S 0.361 0.510 0.373
S 0.752 0.066 0.263
S 0.392 0.745 0.905
S 0.893 0.246 0.904
S 0.971 0.944 0.082
S 0.472 0.443 0.082
S 0.393 0.412 0.905
S 0.971 0.610 0.082
F 0.555 0.175 0.436
F 0.470 0.397 0.530
F 0.106 0.195 0.481
F 0.761 0.973 0.526
F 0.886 0.727 0.462
F 0.239 0.930 0.507
Sb has 3 S/F at 1.92–2.50 Å; W has 6 S at 2.39–2.41 Å; S–S contacts of 2.04–2.10 Å.
Volume 21.74 Å³/atom. Energy +2.9 meV/atom.
By those neighbours, the Sb polyhedra share corners and edges with one another and form isolated groups and chains; the W polyhedra share edges with one another and form sheets. All the bonds between cations and anions together form isolated groups, chains and sheets.

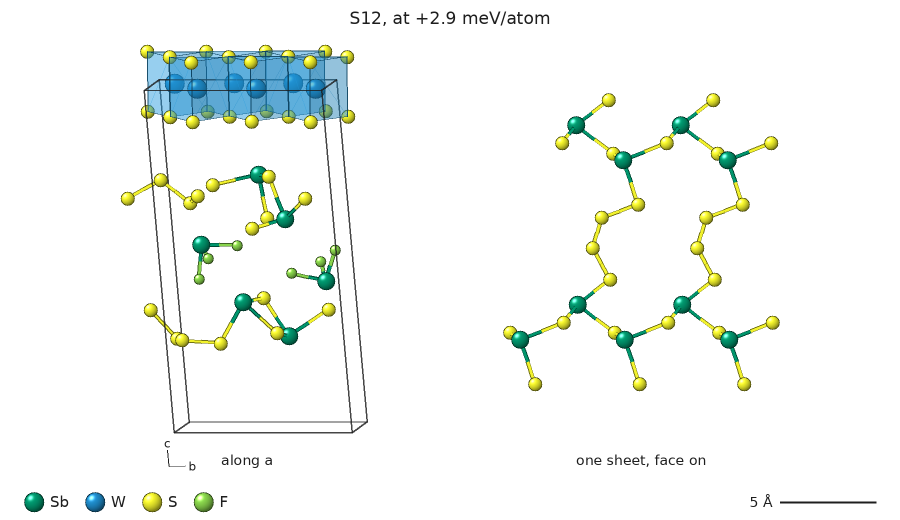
S12, at +2.9 meV/atom, seen along a (left) and as one sheet, face on (right), with its conventional cell outlined. Polyhedra are drawn round W.

S13, with 42 atoms in the cell that was calculated:
P1; a 5.474, b 9.382, c 17.969, α 90.9, β 98.7, γ 90.3
Sb 0.441 0.227 0.537
Sb 0.909 0.501 0.374
Sb 0.677 0.723 0.617
Sb 0.184 0.534 0.731
Sb 0.339 0.713 0.268
Sb 0.921 0.974 0.443
W 0.122 0.060 0.995
W 0.622 0.561 0.997
W 0.121 0.727 0.997
W 0.622 0.227 0.996
W 0.122 0.394 0.996
W 0.622 0.894 0.996
S 0.309 0.284 0.706
S 0.019 0.565 0.599
S 0.889 0.361 0.254
S 0.886 0.042 0.737
S 0.604 0.627 0.737
S 0.795 0.689 0.281
S 0.026 0.865 0.687
S 0.364 0.943 0.340
S 0.910 0.890 0.907
S 0.411 0.058 0.907
S 0.498 0.063 0.084
S 0.000 0.229 0.084
S 0.910 0.558 0.908
S 0.499 0.731 0.085
S 0.274 0.093 0.258
S 0.947 0.211 0.672
S 0.344 0.583 0.384
S 0.905 0.144 0.266
S 0.409 0.724 0.908
S 0.910 0.225 0.907
S 0.998 0.897 0.085
S 0.498 0.396 0.085
S 0.411 0.392 0.908
S 0.999 0.563 0.085
F 0.553 0.217 0.441
F 0.467 0.430 0.535
F 0.105 0.240 0.483
F 0.763 0.005 0.531
F 0.881 0.774 0.461
F 0.236 0.970 0.509
Sb has 3 S/F at 1.91–2.50 Å; W has 6 S at 2.39–2.41 Å; S–S contacts of 2.05–2.11 Å.
Volume 21.71 Å³/atom. Energy +3.0 meV/atom.
By those neighbours, the Sb polyhedra share corners with one another and form isolated groups and chains; the W polyhedra share edges with one another and form sheets. All the bonds between cations and anions together form isolated groups, chains and sheets.

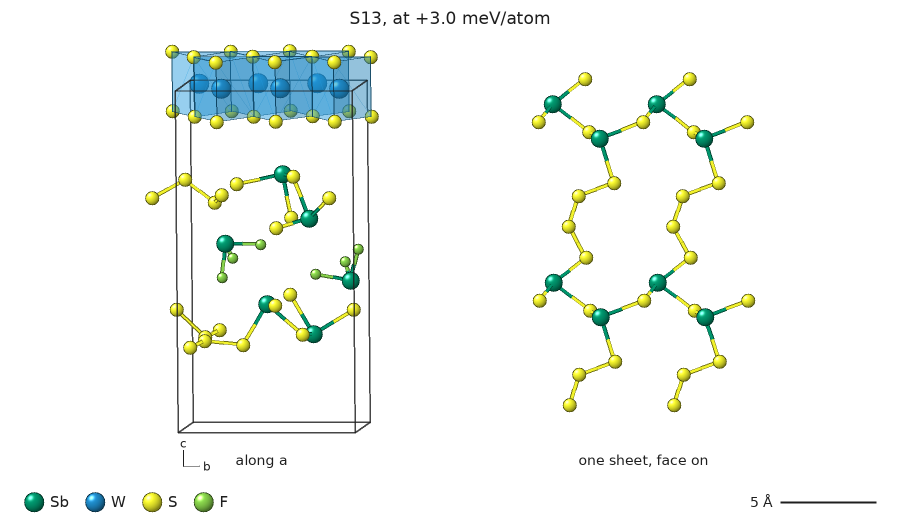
S13, at +3.0 meV/atom, seen along a (left) and as one sheet, face on (right), with its conventional cell outlined. Polyhedra are drawn round W.

S14, with 42 atoms in the cell that was calculated:
P1; a 5.482, b 9.395, c 17.798, α 83.0, β 82.4, γ 89.9
Sb 0.953 0.172 0.531
Sb 0.597 0.476 0.372
Sb 0.825 0.628 0.605
Sb 0.407 0.375 0.718
Sb 0.014 0.728 0.259
Sb 0.470 0.930 0.445
W 0.130 0.131 0.989
W 0.630 0.631 0.989
W 0.129 0.798 0.989
W 0.629 0.298 0.989
W 0.130 0.465 0.989
W 0.630 0.965 0.989
S 0.771 0.955 0.713
S 0.385 0.552 0.609
S 0.646 0.368 0.250
S 0.395 0.004 0.715
S 0.859 0.415 0.699
S 0.562 0.689 0.279
S 0.774 0.736 0.727
S 0.020 0.924 0.341
S 0.001 0.985 0.899
S 0.502 0.152 0.899
S 0.424 0.110 0.079
S 0.925 0.277 0.078
S 0.002 0.652 0.899
S 0.425 0.777 0.079
S 0.023 0.100 0.260
S 0.403 0.181 0.634
S 0.036 0.552 0.368
S 0.647 0.149 0.264
S 0.500 0.818 0.900
S 0.000 0.318 0.899
S 0.923 0.944 0.079
S 0.422 0.444 0.079
S 0.501 0.485 0.899
S 0.924 0.610 0.079
F 0.256 0.189 0.460
F 0.928 0.378 0.518
F 0.782 0.175 0.443
F 0.167 0.912 0.515
F 0.499 0.725 0.460
F 0.640 0.930 0.534
Sb has 3 S/F at 1.92–2.50 Å; W has 6 S at 2.40–2.41 Å; S–S contacts of 2.04–2.11 Å.
Volume 21.47 Å³/atom. Energy +3.0 meV/atom.
By those neighbours, the Sb polyhedra share edges with one another and form isolated groups; the W polyhedra share edges with one another and form sheets. All the bonds between cations and anions together form isolated groups and sheets.

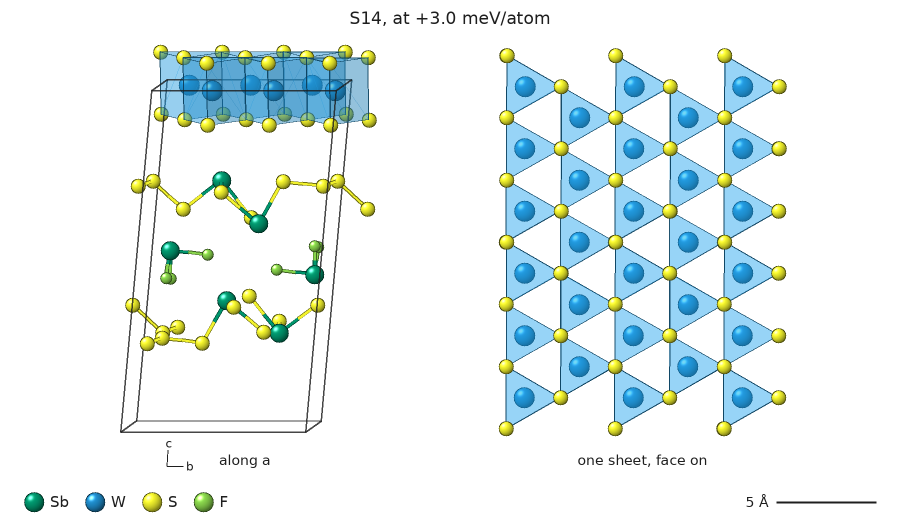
S14, at +3.0 meV/atom, seen along a (left) and as one sheet, face on (right), with its conventional cell outlined. Polyhedra are drawn round W.

S15, with 42 atoms in the cell that was calculated:
P1; a 5.447, b 9.404, c 18.087, α 88.5, β 81.4, γ 90.0
Sb 0.716 0.671 0.471
Sb 0.201 0.387 0.629
Sb 0.825 0.270 0.380
Sb 0.327 0.498 0.271
Sb 0.594 0.159 0.739
Sb 0.182 0.987 0.538
W 0.252 0.995 0.005
W 0.752 0.495 0.004
W 0.251 0.328 0.005
W 0.752 0.828 0.005
W 0.252 0.661 0.004
W 0.751 0.162 0.005
S 0.466 0.737 0.302
S 0.144 0.444 0.401
S 0.313 0.674 0.757
S 0.065 0.983 0.253
S 0.739 0.391 0.265
S 0.000 0.266 0.744
S 0.189 0.156 0.306
S 0.541 0.213 0.608
S 0.040 0.158 0.093
S 0.542 0.990 0.093
S 0.628 0.000 0.917
S 0.129 0.834 0.917
S 0.041 0.491 0.092
S 0.627 0.332 0.917
S 0.764 0.920 0.707
S 0.100 0.811 0.321
S 0.491 0.501 0.703
S 0.417 0.846 0.688
S 0.540 0.324 0.093
S 0.041 0.822 0.093
S 0.128 0.165 0.917
S 0.630 0.666 0.916
S 0.541 0.657 0.092
S 0.129 0.498 0.916
F 0.857 0.663 0.561
F 0.589 0.480 0.494
F 0.400 0.738 0.523
F 0.919 0.920 0.486
F 0.077 0.177 0.515
F 0.414 0.996 0.448
Sb has 3 S/F at 1.90–2.49 Å; W has 6 S at 2.40 Å; S–S contacts of 2.04–2.09 Å.
Volume 21.80 Å³/atom. Energy +3.1 meV/atom.
By those neighbours, the Sb polyhedra share corners with one another and form isolated groups and chains; the W polyhedra share edges with one another and form sheets. All the bonds between cations and anions together form isolated groups, chains and sheets.

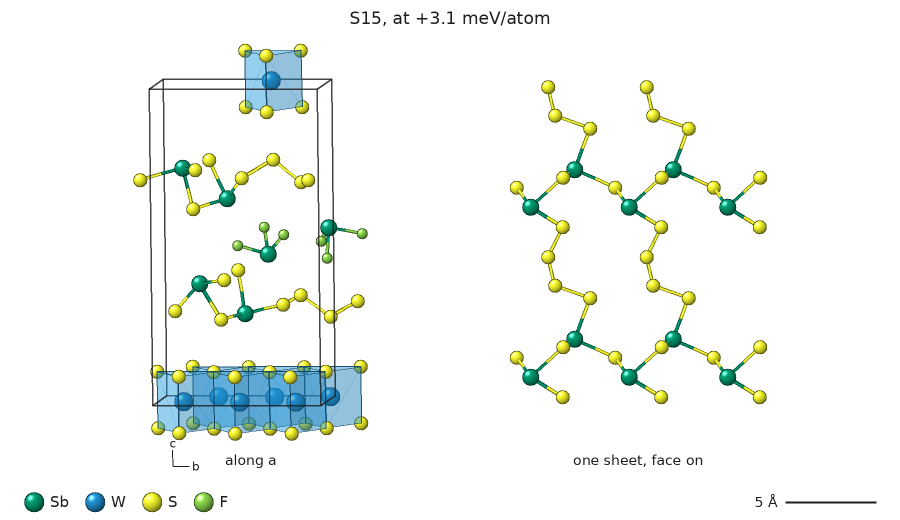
S15, at +3.1 meV/atom, seen along a (left) and as one sheet, face on (right), with its conventional cell outlined. Polyhedra are drawn round W.

S16, with 42 atoms in the cell that was calculated:
P1; a 5.487, b 9.366, c 17.532, α 92.4, β 90.2, γ 90.2
Sb 0.319 0.232 0.540
Sb 0.855 0.485 0.377
Sb 0.318 0.714 0.617
Sb 0.806 0.497 0.722
Sb 0.340 0.700 0.273
Sb 0.817 0.964 0.454
W 0.258 0.051 0.998
W 0.758 0.551 0.998
W 0.258 0.718 0.998
W 0.758 0.218 0.998
W 0.258 0.384 0.998
W 0.758 0.884 0.998
S 0.362 0.533 0.714
S 0.870 0.654 0.619
S 0.895 0.334 0.257
S 0.745 0.133 0.726
S 0.360 0.869 0.736
S 0.786 0.663 0.279
S 0.370 0.085 0.722
S 0.323 0.925 0.355
S 0.088 0.877 0.909
S 0.591 0.043 0.908
S 0.591 0.058 0.088
S 0.093 0.224 0.087
S 0.090 0.544 0.908
S 0.592 0.724 0.088
S 0.300 0.080 0.275
S 0.809 0.272 0.639
S 0.289 0.562 0.384
S 0.922 0.119 0.271
S 0.590 0.711 0.908
S 0.090 0.210 0.908
S 0.092 0.891 0.088
S 0.590 0.391 0.087
S 0.589 0.377 0.908
S 0.092 0.557 0.088
F 0.554 0.220 0.459
F 0.326 0.436 0.535
F 0.070 0.228 0.461
F 0.586 0.980 0.537
F 0.797 0.760 0.460
F 0.069 0.966 0.532
Sb has 3 S/F at 1.92–2.52 Å; W has 6 S at 2.39–2.41 Å; S–S contacts of 2.04–2.11 Å.
Volume 21.43 Å³/atom. Energy +3.1 meV/atom.
By those neighbours, the Sb polyhedra share corners with one another and form isolated groups and chains; the W polyhedra share edges with one another and form sheets. All the bonds between cations and anions together form isolated groups, chains and sheets.

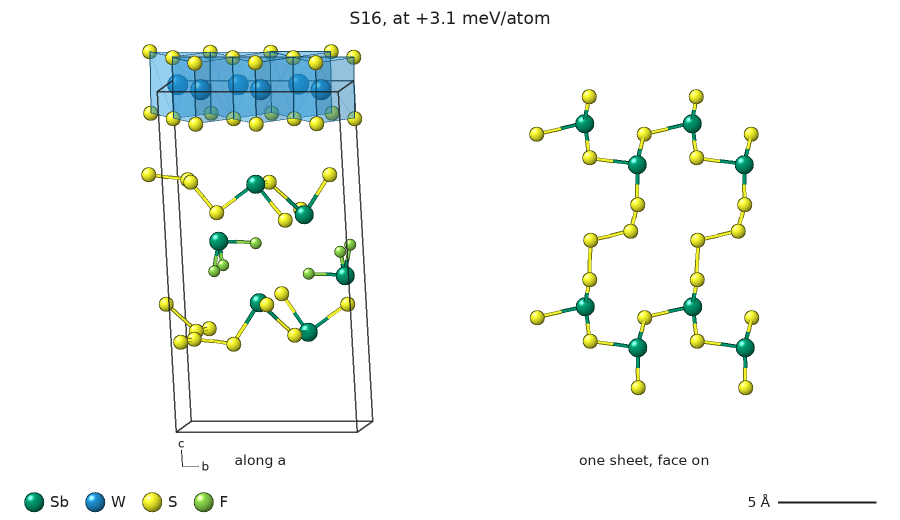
S16, at +3.1 meV/atom, seen along a (left) and as one sheet, face on (right), with its conventional cell outlined. Polyhedra are drawn round W.

S17, with 42 atoms in the cell that was calculated:
P1; a 5.487, b 9.368, c 17.857, α 83.0, β 81.4, γ 89.8
Sb 0.055 0.320 0.466
Sb 0.438 0.548 0.629
Sb 0.094 0.813 0.389
Sb 0.658 0.613 0.284
Sb 0.901 0.747 0.733
Sb 0.515 0.039 0.552
W 0.847 0.056 0.008
W 0.348 0.557 0.008
W 0.848 0.724 0.008
W 0.347 0.224 0.008
W 0.847 0.390 0.009
W 0.347 0.891 0.008
S 0.727 0.252 0.279
S 0.615 0.375 0.367
S 0.338 0.378 0.749
S 0.113 0.988 0.271
S 0.097 0.649 0.292
S 0.459 0.711 0.727
S 0.543 0.754 0.387
S 0.959 0.985 0.651
S 0.970 0.869 0.098
S 0.472 0.036 0.098
S 0.558 0.078 0.918
S 0.057 0.244 0.919
S 0.972 0.536 0.098
S 0.558 0.745 0.919
S 0.943 0.127 0.731
S 0.098 0.202 0.285
S 0.008 0.626 0.622
S 0.319 0.166 0.735
S 0.471 0.703 0.097
S 0.970 0.202 0.098
S 0.059 0.911 0.918
S 0.560 0.411 0.919
S 0.470 0.370 0.098
S 0.059 0.577 0.919
F 0.780 0.295 0.548
F 0.045 0.524 0.472
F 0.265 0.304 0.546
F 0.786 0.067 0.469
F 0.538 0.836 0.546
F 0.300 0.052 0.474
Sb has 3 S/F at 1.92–2.52 Å; W has 6 S at 2.39–2.41 Å; S–S contacts of 2.04–2.11 Å.
Volume 21.44 Å³/atom. Energy +3.1 meV/atom.
By those neighbours, the Sb polyhedra share corners with one another and form isolated groups and chains; the W polyhedra share edges with one another and form sheets. All the bonds between cations and anions together form isolated groups, chains and sheets.

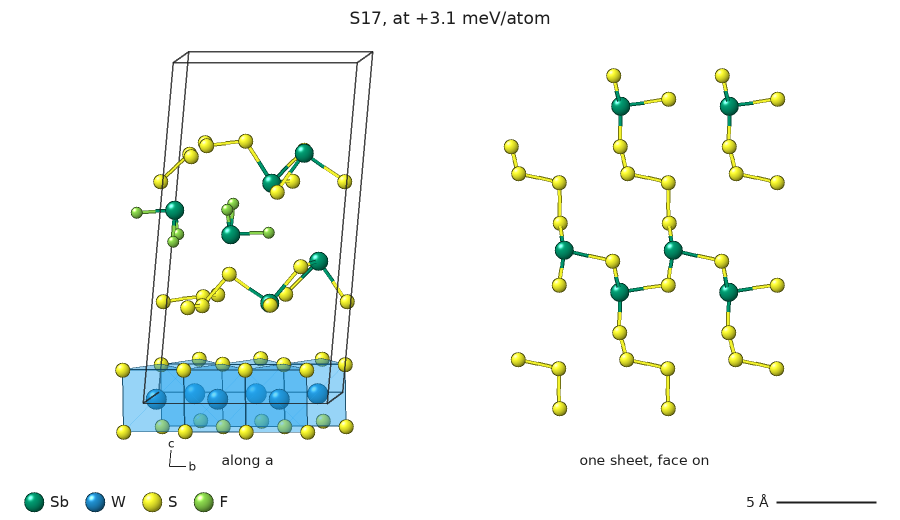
S17, at +3.1 meV/atom, seen along a (left) and as one sheet, face on (right), with its conventional cell outlined. Polyhedra are drawn round W.

S18, with 42 atoms in the cell that was calculated:
P1; a 5.463, b 9.381, c 17.753, α 88.9, β 84.8, γ 90.0
Sb 0.031 0.315 0.529
Sb 0.546 0.579 0.372
Sb 0.959 0.725 0.607
Sb 0.420 0.479 0.713
Sb 0.100 0.808 0.265
Sb 0.580 0.012 0.447
W 0.115 0.978 0.992
W 0.616 0.478 0.992
W 0.115 0.644 0.992
W 0.616 0.145 0.992
W 0.115 0.311 0.993
W 0.614 0.811 0.992
S 0.589 0.263 0.645
S 0.340 0.579 0.590
S 0.580 0.447 0.251
S 0.832 0.986 0.738
S 0.805 0.603 0.727
S 0.642 0.788 0.287
S 0.154 0.904 0.684
S 0.116 0.029 0.340
S 0.975 0.814 0.903
S 0.473 0.982 0.903
S 0.423 0.975 0.081
S 0.921 0.141 0.081
S 0.975 0.481 0.903
S 0.422 0.642 0.081
S 0.202 0.181 0.257
S 0.842 0.203 0.723
S 0.108 0.650 0.372
S 0.572 0.231 0.270
S 0.473 0.648 0.903
S 0.976 0.148 0.904
S 0.920 0.808 0.081
S 0.423 0.308 0.081
S 0.474 0.315 0.903
S 0.922 0.475 0.081
F 0.251 0.363 0.440
F 0.862 0.494 0.517
F 0.809 0.243 0.459
F 0.320 0.100 0.510
F 0.438 0.829 0.478
F 0.774 0.993 0.532
Sb has 3 S/F at 1.92–2.51 Å (uncounted ones from 2.53); W has 6 S at 2.39–2.41 Å; S–S contacts of 2.05–2.11 Å.
Volume 21.57 Å³/atom. Energy +3.2 meV/atom.
By those neighbours, the Sb polyhedra share corners with one another and form isolated groups and chains; the W polyhedra share edges with one another and form sheets. All the bonds between cations and anions together form isolated groups, chains and sheets.

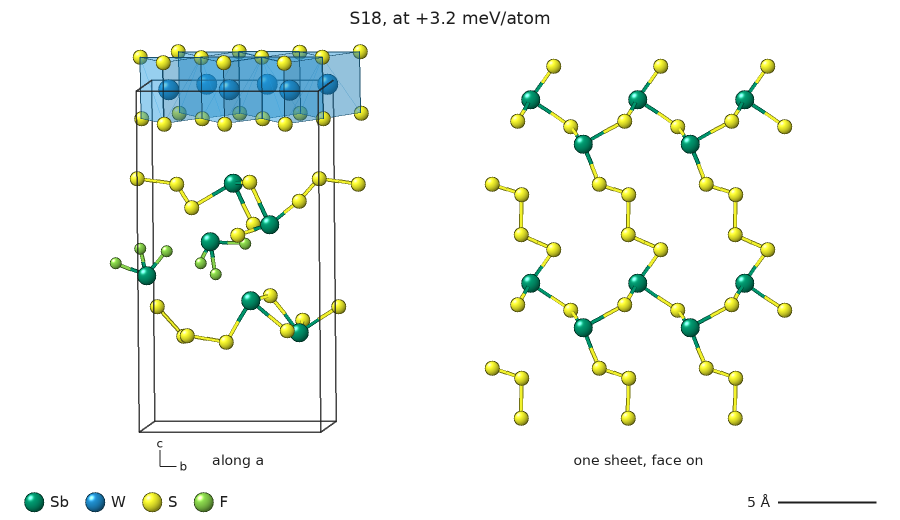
S18, at +3.2 meV/atom, seen along a (left) and as one sheet, face on (right), with its conventional cell outlined. Polyhedra are drawn round W.

S19, with 42 atoms in the cell that was calculated:
P1; a 5.447, b 9.404, c 17.913, α 93.5, β 90.0, γ 90.0
Sb 0.580 0.161 0.523
Sb 0.146 0.418 0.366
Sb 0.644 0.576 0.614
Sb 0.092 0.367 0.724
Sb 0.593 0.628 0.256
Sb 0.081 0.834 0.457
W 0.388 0.747 0.990
W 0.888 0.247 0.991
W 0.388 0.414 0.990
W 0.888 0.914 0.990
W 0.388 0.080 0.991
W 0.888 0.580 0.990
S 0.246 0.122 0.692
S 0.974 0.398 0.593
S 0.322 0.111 0.238
S 0.822 0.884 0.742
S 0.501 0.474 0.730
S 0.472 0.292 0.292
S 0.971 0.703 0.689
S 0.476 0.596 0.387
S 0.220 0.570 0.902
S 0.721 0.736 0.902
S 0.721 0.757 0.078
S 0.221 0.923 0.078
S 0.221 0.237 0.902
S 0.720 0.424 0.078
S 0.747 0.873 0.288
S 0.889 0.045 0.674
S 0.002 0.521 0.251
S 0.390 0.950 0.307
S 0.721 0.403 0.902
S 0.222 0.904 0.902
S 0.221 0.591 0.078
S 0.722 0.090 0.078
S 0.721 0.071 0.902
S 0.222 0.258 0.078
F 0.767 0.154 0.434
F 0.464 0.348 0.501
F 0.290 0.086 0.472
F 0.791 0.909 0.508
F 0.966 0.647 0.480
F 0.268 0.841 0.546
Sb has 3 S/F at 1.90–2.49 Å; W has 6 S at 2.40 Å; S–S contacts of 2.04–2.09 Å.
Volume 21.81 Å³/atom. Energy +3.2 meV/atom.
By those neighbours, the Sb polyhedra share corners with one another and form isolated groups and chains; the W polyhedra share edges with one another and form sheets. All the bonds between cations and anions together form isolated groups, chains and sheets.

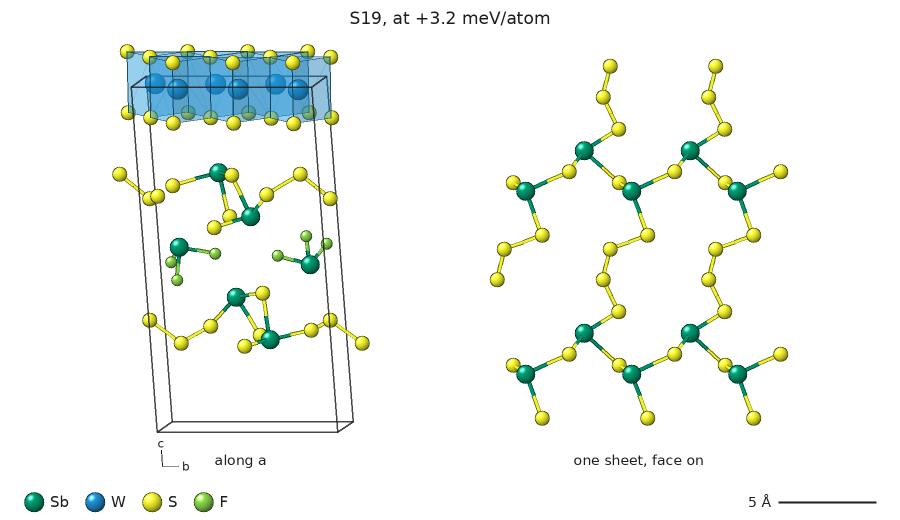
S19, at +3.2 meV/atom, seen along a (left) and as one sheet, face on (right), with its conventional cell outlined. Polyhedra are drawn round W.

S20, with 42 atoms in the cell that was calculated:
P1; a 5.460, b 9.387, c 17.878, α 96.0, β 97.0, γ 90.1
Sb 0.110 0.768 0.535
Sb 0.449 0.456 0.372
Sb 0.122 0.365 0.609
Sb 0.676 0.617 0.713
Sb 0.904 0.189 0.269
Sb 0.542 0.065 0.458
W 0.878 0.939 0.989
W 0.378 0.439 0.990
W 0.879 0.273 0.990
W 0.379 0.772 0.989
W 0.878 0.605 0.988
W 0.380 0.106 0.990
S 0.662 0.828 0.640
S 0.554 0.453 0.601
S 0.333 0.706 0.241
S 0.162 0.023 0.709
S 0.117 0.575 0.703
S 0.282 0.315 0.252
S 0.178 0.243 0.727
S 0.093 0.990 0.338
S 0.012 0.089 0.901
S 0.510 0.922 0.900
S 0.582 0.956 0.079
S 0.079 0.790 0.077
S 0.010 0.421 0.900
S 0.582 0.291 0.079
S 0.646 0.622 0.298
S 0.800 0.977 0.729
S 0.832 0.312 0.391
S 0.353 0.925 0.264
S 0.512 0.254 0.901
S 0.011 0.755 0.900
S 0.081 0.123 0.079
S 0.583 0.623 0.078
S 0.508 0.587 0.900
S 0.081 0.458 0.079
F 0.847 0.855 0.475
F 0.944 0.586 0.503
F 0.285 0.737 0.448
F 0.756 0.127 0.549
F 0.364 0.242 0.470
F 0.315 0.998 0.524
Sb has 3 S/F at 1.91–2.53 Å (uncounted ones from 2.47); W has 6 S at 2.39–2.41 Å; S–S contacts of 2.05–2.10 Å.
Volume 21.53 Å³/atom. Energy +3.2 meV/atom.

S21, with 42 atoms in the cell that was calculated:
P1; a 5.472, b 9.368, c 17.920, α 83.2, β 88.6, γ 90.0
Sb 0.465 0.933 0.525
Sb 0.923 0.686 0.373
Sb 0.338 0.455 0.612
Sb 0.877 0.627 0.727
Sb 0.453 0.496 0.263
Sb 0.996 0.210 0.442
W 0.560 0.221 0.992
W 0.060 0.721 0.992
W 0.561 0.554 0.992
W 0.061 0.055 0.991
W 0.560 0.888 0.991
W 0.061 0.388 0.992
S 0.742 0.882 0.699
S 0.995 0.623 0.595
S 0.916 0.844 0.251
S 0.171 0.117 0.736
S 0.464 0.526 0.732
S 0.003 0.501 0.288
S 0.015 0.301 0.681
S 0.484 0.250 0.333
S 0.736 0.408 0.904
S 0.235 0.242 0.903
S 0.221 0.200 0.080
S 0.721 0.034 0.079
S 0.735 0.740 0.904
S 0.220 0.534 0.080
S 0.550 0.120 0.249
S 0.098 0.955 0.673
S 0.492 0.603 0.378
S 0.919 0.059 0.262
S 0.235 0.575 0.904
S 0.734 0.075 0.903
S 0.721 0.367 0.081
S 0.222 0.868 0.080
S 0.235 0.907 0.903
S 0.720 0.701 0.080
F 0.170 0.936 0.466
F 0.503 0.730 0.520
F 0.649 0.963 0.432
F 0.290 0.193 0.501
F 0.970 0.400 0.471
F 0.807 0.141 0.531
Sb has 3 S/F at 1.92–2.50 Å; W has 6 S at 2.39–2.41 Å; S–S contacts of 2.05–2.11 Å.
Volume 21.71 Å³/atom. Energy +3.2 meV/atom.

S35, with 42 atoms in the cell that was calculated:
P1; a 5.435, b 9.412, c 18.341, α 88.0, β 85.2, γ 89.3
Sb 0.499 0.660 0.483
Sb 0.008 0.378 0.649
Sb 0.650 0.281 0.372
Sb 0.114 0.519 0.271
Sb 0.540 0.135 0.749
Sb 0.063 0.993 0.538
W 0.996 0.989 0.011
W 0.497 0.489 0.010
W 0.997 0.323 0.010
W 0.497 0.823 0.010
W 0.997 0.656 0.010
W 0.496 0.156 0.011
S 0.244 0.756 0.305
S 0.529 0.415 0.263
S 0.811 0.669 0.765
S 0.813 0.987 0.258
S 0.969 0.453 0.398
S 0.131 0.248 0.758
S 0.980 0.165 0.294
S 0.394 0.905 0.708
S 0.805 0.152 0.097
S 0.306 0.984 0.097
S 0.353 0.996 0.925
S 0.855 0.831 0.924
S 0.807 0.485 0.096
S 0.356 0.328 0.924
S 0.666 0.488 0.725
S 0.886 0.828 0.333
S 0.691 0.208 0.623
S 0.752 0.825 0.688
S 0.305 0.318 0.097
S 0.805 0.816 0.097
S 0.853 0.161 0.925
S 0.355 0.663 0.924
S 0.306 0.650 0.096
S 0.856 0.495 0.924
F 0.760 0.775 0.511
F 0.621 0.502 0.539
F 0.287 0.705 0.568
F 0.868 0.069 0.464
F 0.241 0.168 0.533
F 0.302 0.916 0.464
Sb has 3 S/F at 1.91–2.47 Å; W has 6 S at 2.39–2.41 Å; S–S contacts of 2.05–2.09 Å.
Volume 22.25 Å³/atom. Energy +4.1 meV/atom.
By those neighbours, the Sb polyhedra share corners with one another and form isolated groups and chains; the W polyhedra share edges with one another and form sheets. All the bonds between cations and anions together form isolated groups, chains and sheets.

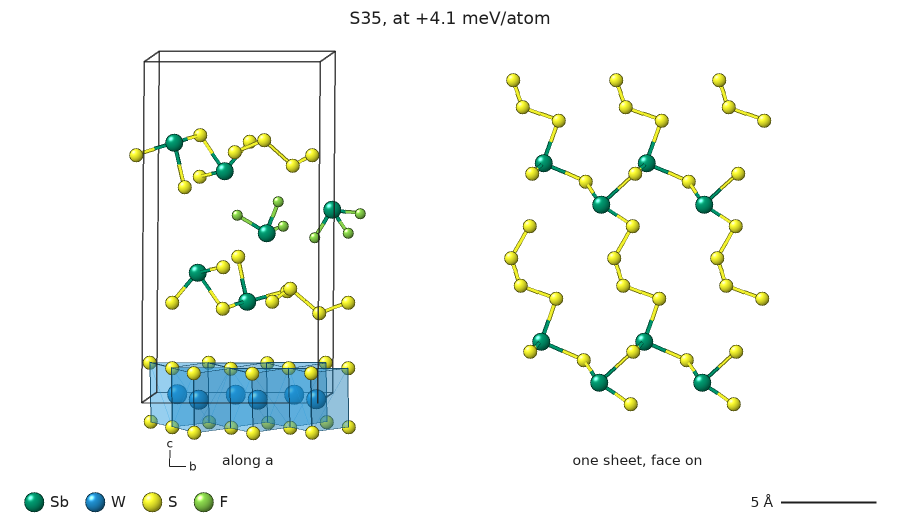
S35, at +4.1 meV/atom, seen along a (left) and as one sheet, face on (right), with its conventional cell outlined. Polyhedra are drawn round W.

The lowest state's formation energy from the elements is -0.858 eV per atom. It lies at +54.8 meV/atom against the lowest mixture of the competing phases that were tried. At 0 K in this potential, SbWS4F is unstable against decomposition into SbF3, WS2, Sb2S3 and S. In this potential, at 100, 200, 300 and 450 K SbWS4F is unstable, and would split into S, Sb2S3, SbF3 and WS2; at 600, 750 and 900 K it is unstable, and would split into Sb2S3, WS2, S8 gas and SbF3 gas.
